# Native point defects: GdTc4Pt12, polymorph F1

GdTc4Pt12 is treated as an alloy, with no charges.

## The set-up

The host is state F1-1, which belongs to polymorph F1. Its space group is Cm, with 34 atoms in its smallest cell. Only one of the polymorph's orderings was used, and it stands for orderings with 67% of the weight at 300 K.

Each defect is put in a supercell of 102 atoms, whose edges are 10.02, 10.02 and 16.52 Å and whose angles are 89.9°, 90.1° and 108.7°. A defect lies 10.02 Å from its nearest image. The supercell's vectors are the rows (−2, −1, 0), (−1, 1, 0) and (0, 0, −1) in the small cell's. The cell is held at the perfect crystal's size and shape, as suits a dilute defect, and all the atoms move, with no symmetry imposed.

The energies are from VASP in r²SCAN+rVV10, with plane waves to 420 eV and lighter PAW datasets than the crystal's own relaxation had, as is usual for supercells. The supercell's k-mesh is 3×3×2, with a Gaussian smearing of 0.1 eV. The atoms are relaxed on it. A mesh with one more point along each axis then gives the energies that are used, and the difference measures their error. VASP's output for the small cell, with these settings, ended as follows.

```
       N       E                     dE             d eps       ncg     rms          rms(c)
...
DAV:  16    -0.153109879907E+04    0.11117E-01   -0.91556E-02 54190   0.212E+00    0.105E+01
DAV:  17    -0.153109211761E+04    0.66815E-02   -0.61668E-02 54210   0.148E+00    0.473E+00
DAV:  18    -0.153109018810E+04    0.19295E-02   -0.17555E-02 55050   0.659E-01    0.153E+00
DAV:  19    -0.153109104515E+04   -0.85705E-03   -0.56549E-03 58930   0.439E-01    0.185E+00
DAV:  20    -0.153109054176E+04    0.50339E-03   -0.22604E-03 53810   0.271E-01    0.504E-01
DAV:  21    -0.153109054628E+04   -0.45164E-05   -0.92174E-04 62620   0.148E-01    0.108E+00
DAV:  22    -0.153109058542E+04   -0.39141E-04   -0.21910E-04 47650   0.143E-01    0.122E-01
DAV:  23    -0.153109058624E+04   -0.81746E-06   -0.10279E-04 35630   0.540E-02
   1 F= -.15310906E+04 E0= -.15310289E+04  d E =-.123338E+00  mag=    14.1011

  free  energy   TOTEN  =     -1531.09058624 eV
  energy  without entropy=    -1530.96724833  energy(sigma->0) =    -1531.02891728
```

The perfect supercell's runs took 450 min of wall time on 16 CPU cores. VASP's last iterations for it, and its energy in eV, were these.

```
       N       E                     dE             d eps       ncg     rms          rms(c)
...
DAV:  11    -0.459332750715E+04   -0.18671E-01   -0.18951E-01 45936   0.118E+00    0.193E+00
DAV:  12    -0.459333165619E+04   -0.41490E-02   -0.35300E-02 47544   0.627E-01    0.131E+00
DAV:  13    -0.459333352798E+04   -0.18718E-02   -0.14274E-02 44384   0.433E-01    0.876E-01
DAV:  14    -0.459333312888E+04    0.39911E-03   -0.93673E-03 45384   0.292E-01    0.692E-01
DAV:  15    -0.459333348732E+04   -0.35845E-03   -0.33152E-03 33528   0.196E-01    0.153E+00
DAV:  16    -0.459333350964E+04   -0.22321E-04   -0.50102E-04 17616   0.140E-01
   1 F= -.45933335E+04 E0= -.45931468E+04  d E =-.373508E+00  mag=    42.2806

  free  energy   TOTEN  =     -4593.33350964 eV
  energy  without entropy=    -4592.96000174  energy(sigma->0) =    -4593.14675569
```

With these settings the largest force in the small cell was 0.103 eV/Å, so its atoms were relaxed again, which left 0.059 eV/Å on a 9×4×2 mesh. All the work on the small cell took 44 min of wall time on 60 CPU cores. The perfect supercell's energy is −4593.1468 eV, or −45.0309 eV per atom, against −1531.0289/34 = −45.0303 from the small cell on that mesh. Defects are compared with the perfect supercell, and the second sampling shows how much of that difference cancels. The ions' moments start parallel. No Hubbard term is added.

A defect's formation energy is

E_f = E_defect − E_perfect − Σ n_i μ_i,

where n_i atoms of element i are added from a reservoir at the chemical potential μ_i. With no gap to speak of in these runs, the electrons screen any charge, so only neutral cells are needed.

## The chemical potentials

The potentials must add up to the crystal's energy, and mustn't be so high that another phase would grow instead. From the competing phases that the structure search had relaxed in its learned potential, those that bound this region were picked, with the pure elements, and calculated with the supercells' settings. Each takes the form that that potential puts lowest at 0 K, or a nearly equal one, so molecular elements are solids or lone molecules with no thermal energy. A phase whose cell had already been relaxed in DFT, for the crystal's stability, keeps that cell, and only its atoms move.

VASP's last line for each phase is this, with the cell that it's for.

```
Gd1Pt3          1 F= -.19864669E+03 E0= -.19863798E+03  d E =-.174205E-01  mag=     7.0262
Gd1Pt5          1 F= -.30168887E+03 E0= -.30167961E+03  d E =-.185322E-01  mag=     6.9817
Gd2             1 F= -.81158054E+02 E0= -.81155940E+02  d E =-.422673E-02  mag=    15.8752
Tc2             1 F= -.51529209E+02 E0= -.51523921E+02  d E =-.105762E-01
Tc4Pt5          1 F= -.36194358E+03 E0= -.36192802E+03  d E =-.311213E-01
Tc1Pt3          1 F= -.18052765E+03 E0= -.18051998E+03  d E =-.153468E-01
Tc6Pt2          1 F= -.25975099E+03 E0= -.25974247E+03  d E =-.170323E-01
Pt7Tc2          1 F= -.41247358E+03 E0= -.41245420E+03  d E =-.387527E-01
Tc1Pt2          1 F= -.12909238E+03 E0= -.12908840E+03  d E =-.795207E-02
Pt1             1 F= -.51352331E+02 E0= -.51348745E+02  d E =-.717106E-02
```

A phase's energy is its E0 over its atoms, and its formation energy is that less the pure elements' in the same proportions. For the crystal that is −45.0303 − (0.2353 × (−25.7620) + 0.0588 × (−40.5780) + 0.7059 × (−51.3487)) = −0.336 eV per atom.

| Phase | Space group | Energy (eV/atom) | Formation energy (eV/atom) | In the learned potential | Source | Wall time |
|---|---|---|---|---|---|---|
| GdPt₃ | Pm-3m | −49.6595 | −1.003 | −0.901 | DFT | 3 min on 16 CPU cores, with the cell held |
| GdPt₅ | P6/mmm | −50.2799 | −0.726 | −0.628 | DFT | 4 min on 16 CPU cores, with the cell held |
| Gd | P6_3/mmc | −40.5780 | 0.000 | 0.000 | DFT | 4 min on 16 CPU cores, with the cell's relaxation |
| Tc | P6_3/mmc | −25.7620 | 0.000 | 0.000 | DFT | 2 min on 16 CPU cores, with the cell's relaxation |
| Tc₄Pt₅ | Fmm2 | −40.2142 | −0.237 | −0.203 | DFT | 4 min on 16 CPU cores, with the cell held |
| TcPt₃ | P4/mmm | −45.1300 | −0.178 | −0.149 | DFT | 4 min on 16 CPU cores, with the cell's relaxation |
| Tc₃Pt | P6_3/mmc | −32.4678 | −0.309 | −0.255 | DFT | 9 min on 16 CPU cores, with the cell's relaxation |
| Tc₂Pt₇ | C2/m | −45.8282 | −0.165 | −0.138 | DFT | 15 min on 16 CPU cores, with the cell's relaxation |
| TcPt₂ | I4/mmm | −43.0295 | −0.210 | −0.176 | DFT | 2 min on 16 CPU cores, with the cell held |
| Pt | Fm-3m | −51.3487 | 0.000 | 0.000 | DFT | 26 s on 16 CPU cores, with the cell held |
| GdTc₄Pt₁₂ | Cm | −45.0303 | −0.336 |  | DFT |  |

With these settings the crystal lies 61 meV per atom above a mixture of GdPt₅, Tc₄Pt₅ and TcPt₂, so no chemical potentials make it stable. A choice has to be made, and the one made here is to raise every other phase by those 61 meV per atom. The crystal then just touches that mixture, and the potentials can move only as far as the mixture's own can. This describes a metastable crystal that is kept from splitting, and a potential can exceed its pure element's by that much.

Writing Δμ for a potential less the pure element's, the crystal requires 0.2353 Δμ(Tc) + 0.0588 Δμ(Gd) + 0.7059 Δμ(Pt) = −0.336 eV. The region's corners are these, in eV.

| Δμ(Tc) | Δμ(Gd) | Δμ(Pt) | Phases that it touches |
|---|---|---|---|
| −0.32 | −3.67 | −0.06 | GdPt₅, Tc₄Pt₅, TcPt₂ |

So the neighbouring phases leave the potentials no room, and there is only one condition, fixed by those rival phases.

## Choosing each defect's site

The small cell has 34 distinct sites. Its vectors are (0.000, −3.896, 0.000), (−8.143, 1.948, 0.001) and (0.029, 0.000, −16.524) Å.

| Site | Fractional coordinates | In the small cell | Nearest atom (Å) |
|---|---|---|---|
| Tc1 | 0.937 0.874 0.589 | 1 |  |
| Tc2 | 0.418 0.835 0.689 | 1 |  |
| Tc3 | 0.566 0.133 0.616 | 1 |  |
| Tc4 | 0.140 0.279 0.272 | 1 |  |
| Tc5 | 0.171 0.342 0.640 | 1 |  |
| Tc6 | 0.008 0.015 0.350 | 1 |  |
| Tc7 | 0.332 0.664 0.562 | 1 |  |
| Tc8 | 0.536 0.071 0.252 | 1 |  |
| Gd1 | 0.593 0.185 0.002 | 1 |  |
| Gd2 | 0.354 0.707 0.942 | 1 |  |
| Pt1 | 0.240 0.480 0.414 | 1 |  |
| Pt2 | 0.675 0.351 0.160 | 1 |  |
| Pt3 | 0.503 0.005 0.843 | 1 |  |
| Pt4 | 0.291 0.581 0.189 | 1 |  |
| Pt5 | 0.391 0.782 0.329 | 1 |  |
| Pt6 | 0.212 0.425 0.040 | 1 |  |
| Pt7 | 0.058 0.116 0.133 | 1 |  |
| Pt8 | 0.767 0.533 0.302 | 1 |  |
| Pt9 | 0.085 0.169 0.504 | 1 |  |
| Pt10 | 0.118 0.236 0.875 | 1 |  |
| Pt11 | 0.031 0.061 0.725 | 1 |  |
| Pt12 | 0.830 0.659 0.072 | 1 |  |
| Pt13 | 0.445 0.889 0.101 | 1 |  |
| Pt14 | 0.735 0.469 0.899 | 1 |  |
| Pt15 | 0.858 0.717 0.447 | 1 |  |
| Pt16 | 0.887 0.774 0.812 | 1 |  |
| Pt17 | 0.708 0.417 0.531 | 1 |  |
| Pt18 | 0.472 0.945 0.475 | 1 |  |
| Pt19 | 0.268 0.535 0.784 | 1 |  |
| Pt20 | 0.621 0.242 0.385 | 1 |  |
| Pt21 | 0.915 0.830 0.216 | 1 |  |
| Pt22 | 0.798 0.596 0.671 | 1 |  |
| Pt23 | 0.652 0.303 0.753 | 1 |  |
| Pt24 | 0.973 0.946 0.971 | 1 |  |

No interstitial was tried. Every vacancy and antisite was first relaxed, shaken and neutral, in the potential PET-OMat, with the far atoms held, and the lowest site of each kind went on to DFT. The table gives the energy that it returned for each, in eV, with a star where the relaxation hadn't ended. The perfect supercell's was −802.266.

| Defect | Sites | Chosen |
|---|---|---|
| Tc vacancy | Tc1 −789.945; Tc2 −790.111; Tc3 −789.959; Tc4 −790.109; Tc5 −790.503; Tc6 −789.972; Tc7 −789.966; Tc8 −790.159 | Tc5 |
| Tc-on-Gd antisite | Gd1 −795.795; Gd2 −795.805 | Gd2 |
| Tc-on-Pt antisite | Pt1 −806.315; Pt2 −806.127; Pt3 −805.633; Pt4 −806.550; Pt5 −806.361; Pt6 −805.236; Pt7 −806.081; Pt8 −806.546; Pt9 −806.533; Pt10 −805.569; Pt11 −806.313; Pt12 −805.708; Pt13 −805.891; Pt14 −805.284; Pt15 −806.432; Pt16 −805.821; Pt17 −806.434; Pt18 −806.614; Pt19 −806.216; Pt20 −806.470; Pt21 −806.686; Pt22 −806.397; Pt23 −806.493; Pt24 −804.789 | Pt21 |
| Gd vacancy | Gd1 −784.593; Gd2 −784.598 | Gd2 |
| Gd-on-Tc antisite | Tc1 −804.903; Tc2 −806.244; Tc3 −805.566; Tc4 −806.408; Tc5 −806.861; Tc6 −806.025; Tc7 −805.991; Tc8 −805.778 | Tc5 |
| Gd-on-Pt antisite | Pt1 −811.250; Pt2 −810.342; Pt3 −810.822; Pt4 −812.345; Pt5 −810.827; Pt6 −810.692; Pt7 −810.226; Pt8 −811.933; Pt9 −809.810; Pt10 −811.335; Pt11 −809.413; Pt12 −811.497; Pt13 −810.948; Pt14 −810.641; Pt15 −810.509; Pt16 −810.660; Pt17 −810.121; Pt18 −810.343; Pt19 −810.864; Pt20 −809.542; Pt21 −811.309; Pt22 −809.103; Pt23 −810.912; Pt24 −809.539 | Pt4 |
| Pt vacancy | Pt1 −794.836; Pt2 −794.378; Pt3 −794.868; Pt4 −795.234; Pt5 −794.666; Pt6 −795.672; Pt7 −794.750; Pt8 −795.209; Pt9 −794.262; Pt10 −795.393; Pt11 −793.817; Pt12 −795.295; Pt13 −794.774; Pt14 −795.586; Pt15 −794.145; Pt16 −794.846; Pt17 −794.194; Pt18 −794.490; Pt19 −794.710; Pt20 −794.124; Pt21 −794.811; Pt22 −794.195; Pt23 −794.719; Pt24 −795.858 | Pt24 |
| Pt-on-Tc antisite | Tc1 −797.470; Tc2 −797.683; Tc3 −797.491; Tc4 −797.546; Tc5 −797.750; Tc6 −797.519; Tc7 −797.699; Tc8 −797.358 | Tc5 |
| Pt-on-Gd antisite | Gd1 −791.452; Gd2 −791.563 | Gd2 |

Together these 102 relaxations took 55 s of wall time on 60 CPU cores.

## The defects, one by one

Each energy's error bar adds these in quadrature, in this order: its change with the second sampling of k, and the energy that the optimiser still expected to gain, or that of the last three steps where a large force was left. The sum goes up to the next 0.01 eV, unless it's within 0.003 eV of the one below, and is never under 0.01 eV. In VASP's lines F is the free energy and E0 the energy without smearing, which is the one used, and the count of steps starts again whenever the program did.

### The Tc vacancy, on site Tc5

#### Charge 0

VASP printed this energy after each step of the relaxation, in eV, and then these last iterations.

```
   1 F= -.45658265E+04 E0= -.45656440E+04  d E =-.365100E+00  mag=    42.2795
   1 F= -.45658977E+04 E0= -.45657163E+04  d E =-.456590E+04  mag=    42.3594
   2 F= -.45659044E+04 E0= -.45657229E+04  d E =-.456590E+04  mag=    42.4537
   3 F= -.45658991E+04 E0= -.45657184E+04  d E =-.456590E+04  mag=    42.7038
   4 F= -.45659087E+04 E0= -.45657280E+04  d E =-.456591E+04  mag=    42.6455
   5 F= -.45659119E+04 E0= -.45657318E+04  d E =-.456591E+04  mag=    42.7149
   1 F= -.45659130E+04 E0= -.45657337E+04  d E =-.358550E+00  mag=    42.8784
   1 F= -.45659154E+04 E0= -.45657365E+04  d E =-.357898E+00  mag=    42.9676
   1 F= -.45659163E+04 E0= -.45657377E+04  d E =-.357398E+00  mag=    43.0029
   1 F= -.45659167E+04 E0= -.45657381E+04  d E =-.357219E+00  mag=    43.0054
   1 F= -.45659156E+04 E0= -.45657369E+04  d E =-.357466E+00  mag=    43.0152
   1 F= -.45659163E+04 E0= -.45657376E+04  d E =-.357287E+00  mag=    43.0333

       N       E                     dE             d eps       ncg     rms          rms(c)
...
DAV:   6    -0.456592832712E+04    0.19101E-01   -0.17238E-02 42840   0.352E-01    0.265E+00
DAV:   7    -0.456592221501E+04    0.61121E-02   -0.13374E-02 43260   0.246E-01    0.113E+00
DAV:   8    -0.456591802464E+04    0.41904E-02   -0.68254E-03 40545   0.205E-01    0.878E-01
DAV:   9    -0.456591627812E+04    0.17465E-02   -0.67576E-03 39315   0.177E-01    0.720E-01
DAV:  10    -0.456591618620E+04    0.91921E-04   -0.28892E-03 31770   0.137E-01    0.391E-01
DAV:  11    -0.456591626575E+04   -0.79552E-04   -0.66512E-04 17730   0.128E-01
   1 F= -.45659163E+04 E0= -.45657376E+04  d E =-.357287E+00  mag=    43.0333

  free  energy   TOTEN  =     -4565.91626575 eV
  energy  without entropy=    -4565.55897882  energy(sigma->0) =    -4565.73762228
```

It started from PET-OMat's structure, slightly shaken. In 12 steps F fell by 0.09 eV, E0 ended at −4565.7376 eV, and the largest force ended at 0.051 eV/Å. The cell's moment is 43.03 μB, against 42.28 without the defect. The relaxation and the second sampling of k took 304 min of wall time on 60 CPU cores.

Its atoms are Tc 1 to 23, Gd 24 to 29 and Pt 30 to 101. These are the relaxed atoms nearest to the defect, and any others that moved far, with the moments that VASP found in their spheres.

| Atom | From the defect (Å) | Offset x, y, z (Å) | Moved (Å) | Moment (μB) |
|---|---|---|---|---|
| Pt86 | 2.53 | 1.35 0.00 2.14 | 0.11 | 0.00 |
| Pt76 | 2.63 | 0.33 1.91 −1.78 | 0.10 | 0.00 |
| Pt100 | 2.63 | 0.33 −1.91 −1.78 | 0.10 | 0.00 |
| Pt88 | 2.65 | 2.26 0.00 −1.39 | 0.05 | 0.00 |
| Pt70 | 2.65 | −0.59 1.91 1.75 | 0.06 | 0.01 |
| Pt94 | 2.65 | −0.59 −1.91 1.75 | 0.06 | 0.01 |
| Tc11 | 2.75 | 1.82 2.03 0.41 | 0.13 | 0.15 |
| Tc19 | 2.76 | 1.82 −2.03 0.41 | 0.13 | 0.15 |
| Pt96 | 2.78 | −1.54 0.00 −2.32 | 0.07 | −0.02 |
| Tc22 | 2.88 | −2.56 0.00 1.31 | 0.05 | 0.65 |
| Pt75 | 2.90 | −2.08 1.96 −0.49 | 0.03 | 0.01 |
| Pt99 | 2.90 | −2.08 −1.96 −0.49 | 0.03 | 0.01 |
| Pt78 | 3.86 | −1.10 0.00 3.70 | 0.03 | 0.01 |
| Tc13 | 3.88 | −0.01 3.88 0.00 | 0.02 | −0.11 |

E_defect − E_perfect = −4565.7376 − (−4593.1468) = 27.409 eV.

The error bar lacks the part for the sampling of k, which wasn't measured. The error bar is √(0.000² + 0.002²), which is rounded to 0.01 eV.

Against the pure elements, E_f = 27.409 + (−25.762) = 1.65 ± 0.01 eV. It becomes 1.65 + (−0.32) = 1.33 eV when fixed by the rival phases.

### The Tc-on-Gd antisite, on site Gd2

#### Charge 0

VASP printed this energy after each step of the relaxation, in eV, and then these last iterations.

```
   1 F= -.45750927E+04 E0= -.45749068E+04  d E =-.371969E+00  mag=    35.2854
   1 F= -.45751975E+04 E0= -.45750105E+04  d E =-.457520E+04  mag=    35.2544
   2 F= -.45752113E+04 E0= -.45750245E+04  d E =-.457521E+04  mag=    35.2493
   3 F= -.45752104E+04 E0= -.45750237E+04  d E =-.457521E+04  mag=    35.2716
   4 F= -.45752136E+04 E0= -.45750268E+04  d E =-.457521E+04  mag=    35.2334
   5 F= -.45752089E+04 E0= -.45750223E+04  d E =-.457521E+04  mag=    35.2612
   6 F= -.45752130E+04 E0= -.45750264E+04  d E =-.457521E+04  mag=    35.2640
   7 F= -.45752126E+04 E0= -.45750257E+04  d E =-.457521E+04  mag=    35.2502
   8 F= -.45752129E+04 E0= -.45750259E+04  d E =-.457521E+04  mag=    35.2476
   9 F= -.45752128E+04 E0= -.45750259E+04  d E =-.457521E+04  mag=    35.2418
  10 F= -.45752055E+04 E0= -.45750188E+04  d E =-.457521E+04  mag=    35.2696
  11 F= -.45752115E+04 E0= -.45750246E+04  d E =-.457521E+04  mag=    35.2634
  12 F= -.45752129E+04 E0= -.45750259E+04  d E =-.457521E+04  mag=    35.2434
   1 F= -.45752136E+04 E0= -.45750266E+04  d E =-.373862E+00  mag=    35.2050

       N       E                     dE             d eps       ncg     rms          rms(c)
...
DAV:   7    -0.457521624101E+04    0.17674E-01   -0.41841E-02 43260   0.560E-01    0.288E+00
DAV:   8    -0.457521613225E+04    0.10876E-03   -0.14483E-02 44925   0.270E-01    0.117E+00
DAV:   9    -0.457521519547E+04    0.93678E-03   -0.27762E-03 32490   0.148E-01    0.969E-01
DAV:  10    -0.457521402820E+04    0.11673E-02   -0.13856E-03 21270   0.245E-01    0.746E-01
DAV:  11    -0.457521347948E+04    0.54872E-03   -0.79576E-03 39720   0.202E-01    0.357E-01
DAV:  12    -0.457521355370E+04   -0.74219E-04   -0.49244E-04 17610   0.121E-01
   1 F= -.45752136E+04 E0= -.45750266E+04  d E =-.373862E+00  mag=    35.2050

  free  energy   TOTEN  =     -4575.21355370 eV
  energy  without entropy=    -4574.83969163  energy(sigma->0) =    -4575.02662267
```

It started from PET-OMat's structure, slightly shaken. In 14 steps F fell by 0.12 eV, E0 ended at −4575.0266 eV, and the largest force ended at 0.069 eV/Å. The cell's moment is 35.20 μB, against 42.28 without the defect. The relaxation took 390 min of wall time on 60 CPU cores.

Its atoms are Tc 1 to 25, Gd 26 to 30 and Pt 31 to 102. These are the relaxed atoms nearest to the defect, and any others that moved far, with the moments that VASP found in their spheres.

| Atom | From the defect (Å) | Offset x, y, z (Å) | Moved (Å) | Moment (μB) |
|---|---|---|---|---|
| Tc25 (the defect's) | 0.00 | 0.00 0.00 0.00 | 0.03 | 0.01 |
| Pt68 | 2.67 | 1.83 1.85 0.59 | 0.17 | −0.01 |
| Pt92 | 2.67 | 1.82 −1.86 0.59 | 0.18 | −0.01 |
| Pt78 | 2.70 | −1.91 1.86 −0.43 | 0.12 | 0.00 |
| Pt84 | 2.70 | 2.25 0.00 −1.49 | 0.12 | −0.01 |
| Pt102 | 2.70 | −1.91 −1.87 −0.42 | 0.13 | 0.00 |
| Pt66 | 2.79 | 0.37 1.88 −2.03 | 0.13 | −0.01 |
| Pt90 | 2.80 | 0.37 −1.89 −2.03 | 0.14 | −0.01 |
| Pt97 | 2.86 | 1.33 0.00 2.53 | 0.09 | −0.01 |
| Pt70 | 2.87 | −0.57 1.90 2.08 | 0.08 | −0.01 |
| Pt94 | 2.87 | −0.56 −1.90 2.08 | 0.08 | −0.01 |
| Pt33 | 2.90 | −2.43 0.00 1.58 | 0.06 | −0.01 |
| Pt91 | 2.94 | −1.50 −0.01 −2.53 | 0.10 | −0.01 |
| Gd29 | 3.91 | −0.04 3.91 0.00 | 0.02 | 6.79 |

E_defect − E_perfect = −4575.0266 − (−4593.1468) = 18.120 eV.

The error bar lacks the part for the sampling of k, which wasn't measured. The error bar is √(0.000² + 0.002²), which is rounded to 0.01 eV.

Against the pure elements, E_f = 18.120 − (−25.762) + (−40.578) = 3.30 ± 0.01 eV. It becomes 3.30 − (−0.32) + (−3.67) = −0.05 eV when fixed by the rival phases.

### The Tc-on-Pt antisite, on site Pt21

#### Charge 0

VASP printed this energy after each step of the relaxation, in eV, and then these last iterations.

```
   1 F= -.45676486E+04 E0= -.45674578E+04  d E =-.381664E+00  mag=    42.3100
   1 F= -.45677454E+04 E0= -.45675549E+04  d E =-.456775E+04  mag=    42.2884
   2 F= -.45677551E+04 E0= -.45675646E+04  d E =-.456776E+04  mag=    42.2823
   3 F= -.45677506E+04 E0= -.45675601E+04  d E =-.456775E+04  mag=    42.2700
   4 F= -.45677552E+04 E0= -.45675648E+04  d E =-.456776E+04  mag=    42.2712
   5 F= -.45677471E+04 E0= -.45675564E+04  d E =-.456775E+04  mag=    42.2686
   6 F= -.45677433E+04 E0= -.45675524E+04  d E =-.456774E+04  mag=    42.2550
   7 F= -.45677476E+04 E0= -.45675567E+04  d E =-.456775E+04  mag=    42.2497
   8 F= -.45677514E+04 E0= -.45675606E+04  d E =-.456775E+04  mag=    42.2580
   1 F= -.45677515E+04 E0= -.45675607E+04  d E =-.381688E+00  mag=    42.2566

       N       E                     dE             d eps       ncg     rms          rms(c)
DAV:   1    -0.456775223414E+04   -0.45678E+04   -0.20504E-03 26760   0.152E-01    0.240E-01
DAV:   2    -0.456775208870E+04    0.14545E-03   -0.61285E-03 29835   0.258E-01    0.243E-01
DAV:   3    -0.456775147423E+04    0.61446E-03   -0.14301E-03 21885   0.134E-01    0.470E-02
DAV:   4    -0.456775149937E+04   -0.25140E-04   -0.92692E-05 13800   0.570E-02
   1 F= -.45677515E+04 E0= -.45675607E+04  d E =-.381688E+00  mag=    42.2566

  free  energy   TOTEN  =     -4567.75149937 eV
  energy  without entropy=    -4567.36981088  energy(sigma->0) =    -4567.56065513
```

It started from PET-OMat's structure, slightly shaken. In 10 steps F fell by 0.10 eV, E0 ended at −4567.5607 eV, and the largest force ended at 0.052 eV/Å. The cell's moment is 42.26 μB, against 42.28 without the defect. The relaxation took 390 min of wall time on 60 CPU cores.

Its atoms are Tc 1 to 25, Gd 26 to 31 and Pt 32 to 102. These are the relaxed atoms nearest to the defect, and any others that moved far, with the moments that VASP found in their spheres.

| Atom | From the defect (Å) | Offset x, y, z (Å) | Moved (Å) | Moment (μB) |
|---|---|---|---|---|
| Tc25 (the defect's) | 0.00 | 0.00 0.00 0.00 | 0.03 | −0.05 |
| Tc14 | 2.61 | −1.45 0.00 −2.17 | 0.04 | 0.01 |
| Pt62 | 2.68 | −2.31 0.00 1.37 | 0.03 | −0.01 |
| Pt36 | 2.71 | 0.42 −1.94 −1.84 | 0.02 | 0.00 |
| Pt84 | 2.71 | 0.42 1.94 −1.84 | 0.02 | 0.00 |
| Pt44 | 2.74 | −0.47 −1.94 1.87 | 0.05 | −0.01 |
| Pt92 | 2.74 | −0.46 1.94 1.88 | 0.04 | −0.01 |
| Pt91 | 2.74 | 1.38 0.00 2.37 | 0.04 | −0.01 |
| Tc16 | 2.77 | −1.93 −1.91 −0.56 | 0.04 | 0.01 |
| Tc8 | 2.77 | −1.93 1.91 −0.57 | 0.04 | 0.01 |
| Pt87 | 2.78 | 2.40 0.00 −1.40 | 0.04 | 0.00 |
| Pt35 | 2.82 | 2.01 −1.92 0.44 | 0.05 | −0.01 |
| Pt83 | 2.82 | 2.01 1.92 0.44 | 0.05 | −0.01 |
| Tc12 | 3.77 | −3.65 0.00 −0.92 | 0.02 | 0.00 |

E_defect − E_perfect = −4567.5607 − (−4593.1468) = 25.586 eV.

The error bar lacks the part for the sampling of k, which wasn't measured. The error bar is √(0.000² + 0.022²), which is rounded to 0.02 eV.

Against the pure elements, E_f = 25.586 − (−25.762) + (−51.349) = 0.00 ± 0.02 eV. It becomes 0.00 − (−0.32) + (−0.06) = 0.25 eV when fixed by the rival phases.

### The Gd-on-Tc antisite, on site Tc5

#### Charge 0

VASP printed this energy after each step of the relaxation, in eV, and then these last iterations.

```
   1 F= -.46093232E+04 E0= -.46091349E+04  d E =-.376713E+00  mag=    49.3637
   1 F= -.46094383E+04 E0= -.46092511E+04  d E =-.460944E+04  mag=    49.2276
   2 F= -.46094490E+04 E0= -.46092623E+04  d E =-.460945E+04  mag=    49.3043
   3 F= -.46094451E+04 E0= -.46092596E+04  d E =-.460945E+04  mag=    49.3410
   4 F= -.46094524E+04 E0= -.46092664E+04  d E =-.460945E+04  mag=    49.3217
   5 F= -.46094486E+04 E0= -.46092619E+04  d E =-.460945E+04  mag=    49.3056
   6 F= -.46094531E+04 E0= -.46092668E+04  d E =-.460945E+04  mag=    49.3373
   7 F= -.46094533E+04 E0= -.46092672E+04  d E =-.460945E+04  mag=    49.3426
   8 F= -.46094482E+04 E0= -.46092623E+04  d E =-.460945E+04  mag=    49.3426
   9 F= -.46094530E+04 E0= -.46092669E+04  d E =-.460945E+04  mag=    49.3373
  10 F= -.46094520E+04 E0= -.46092655E+04  d E =-.460945E+04  mag=    49.3350
  11 F= -.46093079E+04 E0= -.46091194E+04  d E =-.460931E+04  mag=    49.3165
  12 F= -.46094483E+04 E0= -.46092616E+04  d E =-.460945E+04  mag=    49.3337
   1 F= -.46094511E+04 E0= -.46092646E+04  d E =-.373136E+00  mag=    49.3330

       N       E                     dE             d eps       ncg     rms          rms(c)
...
DAV:   7    -0.460945211983E+04    0.31420E-03   -0.28354E-02 49455   0.391E-01    0.312E+00
DAV:   8    -0.460945263119E+04   -0.51137E-03   -0.34015E-03 30465   0.354E-01    0.830E-01
DAV:   9    -0.460945219528E+04    0.43591E-03   -0.12435E-03 21645   0.305E-01    0.723E-01
DAV:  10    -0.460945132942E+04    0.86587E-03   -0.20784E-03 25500   0.284E-01    0.533E-01
DAV:  11    -0.460945111837E+04    0.21104E-03   -0.50604E-03 40770   0.212E-01    0.869E-01
DAV:  12    -0.460945112400E+04   -0.56209E-05   -0.36523E-04 16140   0.102E-01
   1 F= -.46094511E+04 E0= -.46092646E+04  d E =-.373136E+00  mag=    49.3330

  free  energy   TOTEN  =     -4609.45112400 eV
  energy  without entropy=    -4609.07798824  energy(sigma->0) =    -4609.26455612
```

It started from PET-OMat's structure, slightly shaken. In 14 steps F fell by 0.13 eV, E0 ended at −4609.2646 eV, and the largest force ended at 0.036 eV/Å. The cell's moment is 49.33 μB, against 42.28 without the defect. The relaxation took 390 min of wall time on 60 CPU cores.

Its atoms are Tc 1 to 23, Gd 24 to 30 and Pt 31 to 102. These are the relaxed atoms nearest to the defect, and any others that moved far, with the moments that VASP found in their spheres.

| Atom | From the defect (Å) | Offset x, y, z (Å) | Moved (Å) | Moment (μB) |
|---|---|---|---|---|
| Gd28 (the defect's) | 0.00 | 0.00 0.00 0.00 | 0.15 | 6.79 |
| Pt77 | 2.78 | 0.48 2.03 −1.84 | 0.10 | −0.01 |
| Pt101 | 2.78 | 0.48 −2.03 −1.84 | 0.10 | −0.01 |
| Pt87 | 2.80 | 1.54 0.00 2.34 | 0.03 | 0.00 |
| Pt97 | 2.81 | −1.48 0.00 −2.39 | 0.10 | −0.01 |
| Pt89 | 2.82 | 2.46 0.00 −1.38 | 0.06 | −0.01 |
| Pt95 | 2.82 | −0.48 −2.03 1.90 | 0.09 | 0.00 |
| Pt71 | 2.82 | −0.48 2.03 1.90 | 0.09 | 0.00 |
| Pt100 | 2.85 | −1.97 −2.01 −0.45 | 0.08 | 0.00 |
| Pt76 | 2.85 | −1.97 2.01 −0.46 | 0.07 | 0.00 |
| Tc11 | 2.94 | 1.99 2.10 0.51 | 0.22 | −0.01 |
| Tc19 | 2.94 | 1.99 −2.10 0.51 | 0.22 | −0.01 |
| Tc22 | 2.97 | −2.60 0.00 1.44 | 0.14 | −0.01 |
| Tc18 | 3.89 | −3.82 0.00 −0.71 | 0.06 | 0.00 |

E_defect − E_perfect = −4609.2646 − (−4593.1468) = −16.118 eV.

The error bar lacks the part for the sampling of k, which wasn't measured. The error bar is √(0.000² + 0.003²), which is rounded to 0.01 eV.

Against the pure elements, E_f = −16.118 + (−25.762) − (−40.578) = −1.30 ± 0.01 eV. It becomes −1.30 + (−0.32) − (−3.67) = 2.05 eV when fixed by the rival phases.

### The Gd-on-Pt antisite, on site Pt4

#### Charge 0

VASP printed this energy after each step of the relaxation, in eV, and then these last iterations.

```
   1 F= -.45848839E+04 E0= -.45847017E+04  d E =-.364486E+00  mag=    49.3785
   1 F= -.45850265E+04 E0= -.45848434E+04  d E =-.458503E+04  mag=    49.3439
   2 F= -.45850356E+04 E0= -.45848527E+04  d E =-.458504E+04  mag=    49.3492
   3 F= -.45850318E+04 E0= -.45848492E+04  d E =-.458503E+04  mag=    49.3511
   4 F= -.45850371E+04 E0= -.45848543E+04  d E =-.458504E+04  mag=    49.3482
   5 F= -.45850348E+04 E0= -.45848515E+04  d E =-.458503E+04  mag=    49.3483
   6 F= -.45850375E+04 E0= -.45848544E+04  d E =-.458504E+04  mag=    49.3544
   7 F= -.45850357E+04 E0= -.45848525E+04  d E =-.458504E+04  mag=    49.3511
   8 F= -.45850293E+04 E0= -.45848462E+04  d E =-.458503E+04  mag=    49.3465
   9 F= -.45850344E+04 E0= -.45848512E+04  d E =-.458503E+04  mag=    49.3485
  10 F= -.45850331E+04 E0= -.45848498E+04  d E =-.458503E+04  mag=    49.3490
  11 F= -.45843511E+04 E0= -.45841669E+04  d E =-.458435E+04  mag=    49.3680
  12 F= -.45850231E+04 E0= -.45848396E+04  d E =-.458502E+04  mag=    49.3498
   1 F= -.45850228E+04 E0= -.45848395E+04  d E =-.366537E+00  mag=    49.3540

       N       E                     dE             d eps       ncg     rms          rms(c)
...
DAV:   2    -0.458503429025E+04    0.51021E-01   -0.32322E-01 46290   0.207E+00    0.258E+00
DAV:   3    -0.458502322461E+04    0.11066E-01   -0.42506E-02 45570   0.715E-01    0.138E+00
DAV:   4    -0.458502355220E+04   -0.32759E-03   -0.26427E-03 31710   0.216E-01    0.123E+00
DAV:   5    -0.458502326598E+04    0.28622E-03   -0.57520E-04 18405   0.139E-01    0.944E-01
DAV:   6    -0.458502285592E+04    0.41005E-03   -0.11283E-03 22335   0.159E-01    0.664E-01
DAV:   7    -0.458502281690E+04    0.39023E-04   -0.12949E-03 21360   0.144E-01
   1 F= -.45850228E+04 E0= -.45848395E+04  d E =-.366537E+00  mag=    49.3540

  free  energy   TOTEN  =     -4585.02281690 eV
  energy  without entropy=    -4584.65627955  energy(sigma->0) =    -4584.83954823
```

It started from PET-OMat's structure, slightly shaken. In 14 steps F fell by 0.14 eV, E0 ended at −4584.8395 eV, and the largest force ended at 0.114 eV/Å. The cell's moment is 49.35 μB, against 42.28 without the defect. The relaxation took 390 min of wall time on 60 CPU cores.

Its atoms are Tc 1 to 24, Gd 25 to 31 and Pt 32 to 102. These are the relaxed atoms nearest to the defect, and any others that moved far, with the moments that VASP found in their spheres.

| Atom | From the defect (Å) | Offset x, y, z (Å) | Moved (Å) | Moment (μB) |
|---|---|---|---|---|
| Gd31 (the defect's) | 0.00 | 0.00 0.00 0.00 | 0.16 | 6.79 |
| Pt91 | 2.80 | −2.43 0.01 1.39 | 0.06 | −0.01 |
| Pt90 | 2.81 | −0.53 −2.01 1.90 | 0.10 | −0.01 |
| Pt67 | 2.82 | −0.52 2.02 1.90 | 0.12 | −0.01 |
| Pt81 | 2.83 | 1.99 −1.99 0.36 | 0.03 | −0.01 |
| Pt99 | 2.84 | −1.95 −1.98 −0.58 | 0.04 | −0.01 |
| Pt86 | 2.84 | 0.49 −1.96 −2.00 | 0.01 | −0.01 |
| Pt57 | 2.84 | 1.98 2.01 0.36 | 0.07 | −0.01 |
| Pt63 | 2.85 | 0.49 1.97 −1.99 | 0.04 | −0.01 |
| Pt84 | 2.85 | 1.41 0.00 2.48 | 0.14 | 0.00 |
| Pt76 | 2.85 | −1.95 2.00 −0.58 | 0.07 | −0.01 |
| Pt83 | 2.92 | −1.56 0.01 −2.47 | 0.05 | 0.00 |
| Tc20 | 3.02 | 2.58 0.01 −1.57 | 0.07 | −0.01 |
| Pt35 | 3.89 | 0.08 −3.89 −0.13 | 0.03 | −0.01 |

E_defect − E_perfect = −4584.8395 − (−4593.1468) = 8.307 eV.

The error bar lacks the part for the sampling of k, which wasn't measured. The error bar is √(0.000² + 0.021²), which is rounded to 0.02 eV.

Against the pure elements, E_f = 8.307 − (−40.578) + (−51.349) = −2.46 ± 0.02 eV. It becomes −2.46 − (−3.67) + (−0.06) = 1.14 eV when fixed by the rival phases.

### The Pt-on-Tc antisite, on site Tc5

#### Charge 0

VASP printed this energy after each step of the relaxation, in eV, and then these last iterations.

```
   1 F= -.46186431E+04 E0= -.46184616E+04  d E =-.362977E+00  mag=    42.1791
   1 F= -.46187115E+04 E0= -.46185304E+04  d E =-.461871E+04  mag=    42.2672
   2 F= -.46187187E+04 E0= -.46185377E+04  d E =-.461872E+04  mag=    42.2787
   3 F= -.46186771E+04 E0= -.46184964E+04  d E =-.461868E+04  mag=    42.2964
   4 F= -.46187210E+04 E0= -.46185402E+04  d E =-.461872E+04  mag=    42.2846
   5 F= -.46187215E+04 E0= -.46185409E+04  d E =-.461872E+04  mag=    42.2865
   6 F= -.46187124E+04 E0= -.46185328E+04  d E =-.461871E+04  mag=    42.2894
   7 F= -.46187141E+04 E0= -.46185345E+04  d E =-.461871E+04  mag=    42.3008
   8 F= -.46186870E+04 E0= -.46185055E+04  d E =-.461869E+04  mag=    42.2983
   9 F= -.46187211E+04 E0= -.46185409E+04  d E =-.461872E+04  mag=    42.2976
  10 F= -.46187214E+04 E0= -.46185410E+04  d E =-.461872E+04  mag=    42.2967
  11 F= -.46187220E+04 E0= -.46185417E+04  d E =-.461872E+04  mag=    42.2987
  12 F= -.46187144E+04 E0= -.46185340E+04  d E =-.461871E+04  mag=    42.2980
   1 F= -.46187183E+04 E0= -.46185378E+04  d E =-.360862E+00  mag=    42.2984

       N       E                     dE             d eps       ncg     rms          rms(c)
...
DAV:   5    -0.461876143519E+04    0.30800E-02   -0.21942E-02 49185   0.434E-01    0.295E+00
DAV:   6    -0.461874120673E+04    0.20228E-01   -0.11709E-02 44505   0.317E-01    0.218E+00
DAV:   7    -0.461872173223E+04    0.19474E-01   -0.30990E-02 40350   0.390E-01    0.153E+00
DAV:   8    -0.461871944642E+04    0.22858E-02   -0.12731E-02 46305   0.275E-01    0.117E+00
DAV:   9    -0.461871831019E+04    0.11362E-02   -0.42741E-03 38040   0.205E-01    0.866E-01
DAV:  10    -0.461871825920E+04    0.50988E-04   -0.17411E-03 25800   0.128E-01
   1 F= -.46187183E+04 E0= -.46185378E+04  d E =-.360862E+00  mag=    42.2984

  free  energy   TOTEN  =     -4618.71825920 eV
  energy  without entropy=    -4618.35739682  energy(sigma->0) =    -4618.53782801
```

It started from PET-OMat's structure, slightly shaken. In 14 steps F fell by 0.08 eV, E0 ended at −4618.5378 eV, and the largest force ended at 0.046 eV/Å. The cell's moment is 42.30 μB, against 42.28 without the defect. The relaxation and the second sampling of k took 331 min of wall time on 60 CPU cores.

Its atoms are Tc 1 to 23, Gd 24 to 29 and Pt 30 to 102. These are the relaxed atoms nearest to the defect, and any others that moved far, with the moments that VASP found in their spheres.

| Atom | From the defect (Å) | Offset x, y, z (Å) | Moved (Å) | Moment (μB) |
|---|---|---|---|---|
| Pt78 (the defect's) | 0.00 | 0.00 0.00 0.00 | 0.10 | 0.00 |
| Pt87 | 2.70 | 1.51 0.01 2.24 | 0.03 | 0.00 |
| Pt95 | 2.71 | −0.52 −1.98 1.78 | 0.05 | 0.00 |
| Pt70 | 2.72 | −0.52 1.98 1.78 | 0.03 | 0.00 |
| Pt76 | 2.74 | 0.43 1.96 −1.87 | 0.02 | −0.01 |
| Pt101 | 2.74 | 0.43 −1.96 −1.87 | 0.03 | −0.01 |
| Tc22 | 2.78 | −2.48 0.00 1.26 | 0.03 | 0.02 |
| Pt89 | 2.78 | 2.39 0.00 −1.42 | 0.02 | −0.01 |
| Tc11 | 2.81 | 1.91 2.02 0.39 | 0.12 | 0.02 |
| Tc19 | 2.81 | 1.91 −2.02 0.39 | 0.13 | 0.02 |
| Pt97 | 2.83 | −1.48 0.00 −2.41 | 0.02 | −0.02 |
| Pt75 | 2.87 | −2.01 1.99 −0.52 | 0.05 | 0.00 |
| Pt100 | 2.87 | −2.01 −1.99 −0.52 | 0.07 | 0.00 |
| Pt79 | 3.84 | −1.02 0.01 3.71 | 0.01 | 0.00 |

E_defect − E_perfect = −4618.5378 − (−4593.1468) = −25.391 eV.

The error bar lacks the part for the sampling of k, which wasn't measured. The error bar is √(0.000² + 0.007²), which is rounded to 0.01 eV.

Against the pure elements, E_f = −25.391 + (−25.762) − (−51.349) = 0.20 ± 0.01 eV. It becomes 0.20 + (−0.32) − (−0.06) = −0.05 eV when fixed by the rival phases.

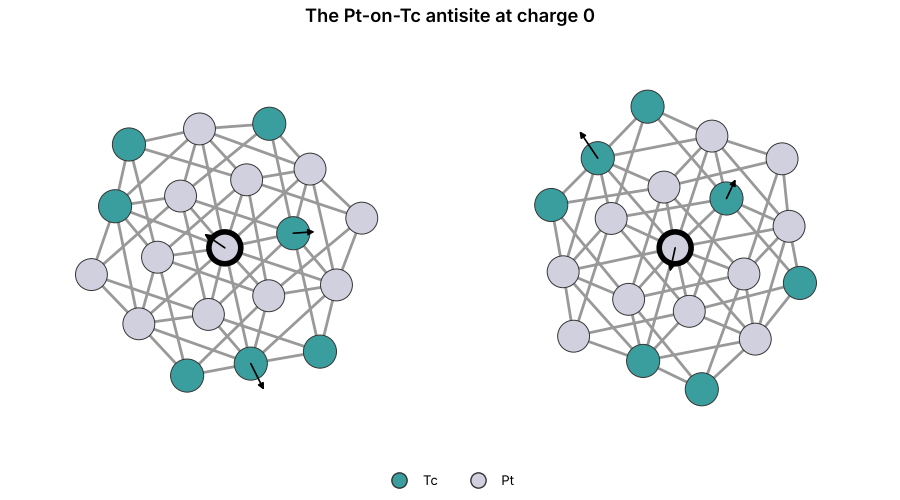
The relaxed atoms within 4.0 Å of the Pt-on-Tc antisite at charge 0, in two views. The defect's own atom has a thick black ring. An arrow starts at an atom's new place and shows the move that brought it there, 6 times enlarged, where that is over 0.1 Å.

### The Pt-on-Gd antisite, on site Gd2

#### Charge 0

VASP printed this energy after each step of the relaxation, in eV, and then these last iterations.

```
   1 F= -.46007454E+04 E0= -.46005590E+04  d E =-.372671E+00  mag=    35.0607
   1 F= -.46008373E+04 E0= -.46006506E+04  d E =-.460084E+04  mag=    35.1363
   2 F= -.46008482E+04 E0= -.46006616E+04  d E =-.460085E+04  mag=    35.1328
   3 F= -.46008450E+04 E0= -.46006585E+04  d E =-.460085E+04  mag=    35.1255
   4 F= -.46008512E+04 E0= -.46006645E+04  d E =-.460085E+04  mag=    35.1287
   5 F= -.46008513E+04 E0= -.46006643E+04  d E =-.460085E+04  mag=    35.1281
   6 F= -.46008492E+04 E0= -.46006620E+04  d E =-.460085E+04  mag=    35.1278
   7 F= -.46004964E+04 E0= -.46003063E+04  d E =-.460050E+04  mag=    35.1241
   8 F= -.46008461E+04 E0= -.46006586E+04  d E =-.460085E+04  mag=    35.1248
   9 F= -.46008497E+04 E0= -.46006624E+04  d E =-.460085E+04  mag=    35.1253
  10 F= -.46008479E+04 E0= -.46006613E+04  d E =-.460085E+04  mag=    35.1287
  11 F= -.46008510E+04 E0= -.46006641E+04  d E =-.460085E+04  mag=    35.1293
  12 F= -.46008459E+04 E0= -.46006591E+04  d E =-.460085E+04  mag=    35.1267
   1 F= -.46008461E+04 E0= -.46006593E+04  d E =-.373654E+00  mag=    35.1279

       N       E                     dE             d eps       ncg     rms          rms(c)
DAV:   1    -0.460084769311E+04   -0.46008E+04   -0.39966E-03 28485   0.288E-01    0.347E-01
DAV:   2    -0.460084716486E+04    0.52825E-03   -0.10960E-02 29655   0.432E-01    0.335E-01
DAV:   3    -0.460084605663E+04    0.11082E-02   -0.21884E-03 23250   0.177E-01    0.547E-02
DAV:   4    -0.460084610174E+04   -0.45108E-04   -0.11495E-04 14220   0.826E-02
   1 F= -.46008461E+04 E0= -.46006593E+04  d E =-.373654E+00  mag=    35.1279

  free  energy   TOTEN  =     -4600.84610174 eV
  energy  without entropy=    -4600.47244808  energy(sigma->0) =    -4600.65927491
```

It started from PET-OMat's structure, slightly shaken. In 14 steps F fell by 0.10 eV, E0 ended at −4600.6593 eV, and the largest force ended at 0.078 eV/Å. The cell's moment is 35.13 μB, against 42.28 without the defect. The relaxation took 377 min of wall time on 60 CPU cores.

Its atoms are Tc 1 to 24, Gd 25 to 29 and Pt 30 to 102. These are the relaxed atoms nearest to the defect, and any others that moved far, with the moments that VASP found in their spheres.

| Atom | From the defect (Å) | Offset x, y, z (Å) | Moved (Å) | Moment (μB) |
|---|---|---|---|---|
| Pt78 (the defect's) | 0.00 | 0.00 0.00 0.00 | 0.04 | −0.01 |
| Pt67 | 2.72 | 1.87 1.88 0.61 | 0.12 | −0.01 |
| Pt92 | 2.72 | 1.86 −1.88 0.61 | 0.11 | −0.01 |
| Pt84 | 2.72 | 2.25 0.00 −1.52 | 0.11 | −0.01 |
| Pt102 | 2.73 | −1.93 −1.87 −0.48 | 0.09 | −0.01 |
| Pt77 | 2.73 | −1.93 1.87 −0.48 | 0.09 | −0.01 |
| Pt90 | 2.88 | 0.38 −1.90 −2.13 | 0.06 | −0.01 |
| Pt65 | 2.88 | 0.38 1.91 −2.13 | 0.06 | −0.01 |
| Pt69 | 2.89 | −0.58 1.90 2.10 | 0.05 | −0.01 |
| Pt97 | 2.90 | 1.36 −0.01 2.56 | 0.03 | −0.01 |
| Pt94 | 2.90 | −0.58 −1.91 2.10 | 0.04 | −0.01 |
| Pt32 | 2.93 | −2.47 0.00 1.58 | 0.04 | −0.01 |
| Pt91 | 3.02 | −1.50 0.00 −2.62 | 0.02 | −0.01 |
| Gd26 | 3.88 | −0.04 −3.88 −0.01 | 0.02 | 6.79 |

E_defect − E_perfect = −4600.6593 − (−4593.1468) = −7.513 eV.

The error bar lacks the part for the sampling of k, which wasn't measured. The error bar is √(0.000² + 0.011²), which is rounded to 0.01 eV.

Against the pure elements, E_f = −7.513 + (−40.578) − (−51.349) = 3.26 ± 0.01 eV. It becomes 3.26 + (−3.67) − (−0.06) = −0.34 eV when fixed by the rival phases.

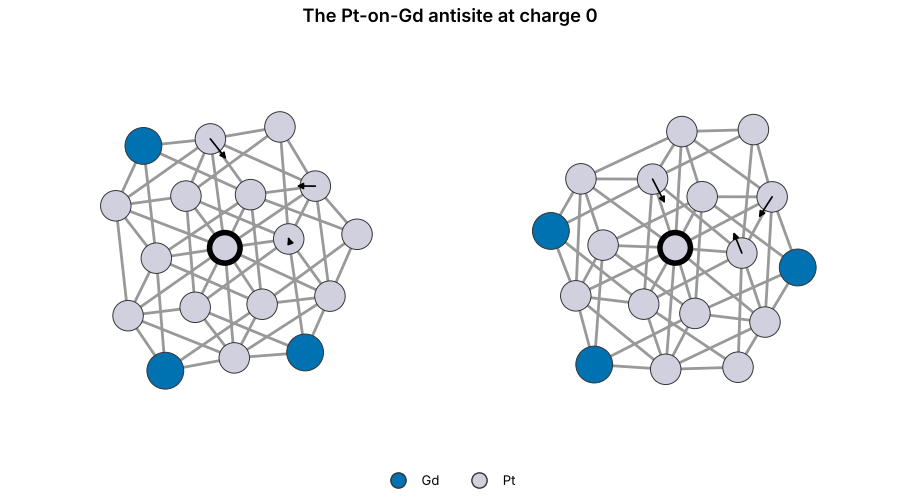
The relaxed atoms within 4.3 Å of the Pt-on-Gd antisite at charge 0, in two views. The defect's own atom has a thick black ring. An arrow starts at an atom's new place and shows the move that brought it there, 6 times enlarged, where that is over 0.1 Å.

## All the formation energies

| Defect | fixed by the rival phases (eV) | Error bar (eV) |
|---|---|---|
| Tc vacancy | 1.33 | 0.01 |
| Tc-on-Gd antisite | −0.05 | 0.01 |
| Tc-on-Pt antisite | 0.25 | 0.02 |
| Gd-on-Tc antisite | 2.05 | 0.01 |
| Gd-on-Pt antisite | 1.14 | 0.02 |
| Pt-on-Tc antisite | −0.05 | 0.01 |
| Pt-on-Gd antisite | −0.34 | 0.01 |

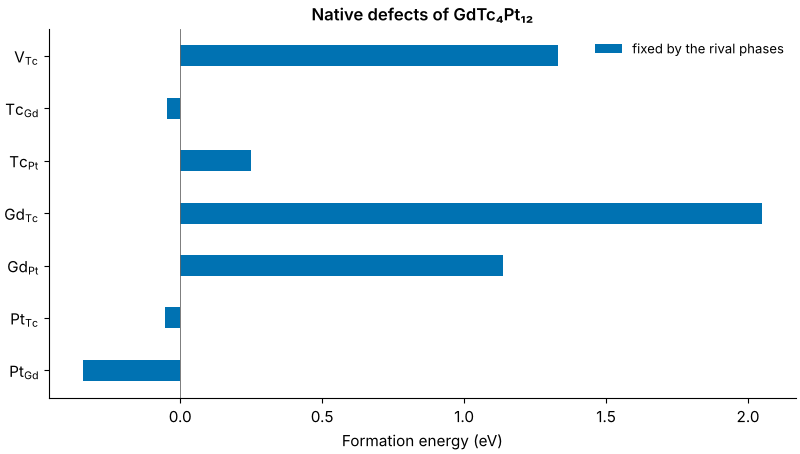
Each defect's formation energy at the chemical potentials that the neighbouring phases fix. V is a vacancy. A pair of elements is an atom of the first on a site of the second.

## Disorder that keeps the composition

A set of defects that keeps the composition has an energy that depends on no chemical potential. Its members are far apart. In its error bar their changes with k add with their signs.

| Set | Defects | Their E_f against the pure elements (eV) | Sum (eV) | For each defect (eV) |
|---|---|---|---|---|
| Tc–Pt exchange | Tc-on-Pt antisite, Pt-on-Tc antisite | (0.00) + (0.20) | 0.20 ± 0.03 | 0.10 |
| Gd–Pt exchange | Gd-on-Pt antisite, Pt-on-Gd antisite | (−2.46) + (3.26) | 0.79 ± 0.03 | 0.40 |
| Tc–Gd exchange | Tc-on-Gd antisite, Gd-on-Tc antisite | (3.30) + (−1.30) | 2.00 ± 0.01 | 1.00 |

## Limits

The supercell has 102 atoms, and no larger one was tried. Each kind was calculated on one site, from one start. Clusters and impurities are left out, so the cheapest defect is only that among defects of single atoms. The diagrams, the sets and the equilibrium lack the Gd vacancy at 0 and Pt vacancy at 0, for which no run reached a usable energy. In 1 of the states that count the energy had nearly stopped falling, but a force of over 0.1 eV/Å was left. The Gd vacancy and Pt vacancy have no usable state. The error bars cover the k-points, and the unfinished relaxation, and leave out the cell's size, the functional and any lower minimum that no start found. Only one of the polymorph's orderings was used, and it stands for orderings with 67% of the weight at 300 K. The ions' moments start parallel. No Hubbard term is added.
